# The statistical mechanics of K4TlSb6AuO18

The nominal charges in K4TlSb6AuO18 are K +1, Tl +1, Sb +5, Au +1 and O -2. This works out the orderings within each of its polymorphs, which polymorph is lowest at each temperature, and whether it would split into other compounds. These energies come from a learned interatomic potential, not from DFT, and are for static structures at zero pressure. Heights are in meV per atom above the lowest state that the search found. A structure is given by its space group, its conventional cell in Å and degrees, and one atom of each site, with its Wyckoff position and fractional coordinates. Wave vectors and meshes refer to the primitive cell that was calculated, which isn't always the one printed. An atom's neighbours are those within 1.2 times the distance of its nearest, with each distance scaled by the two atoms' covalent radii, and any within the sum of those radii.

## Exchanges

The energy in eV to exchange two atoms and relax, from the cheapest to the dearest exchange tried:
In S1, in a cell of 60 atoms: K with Sb, 6.17 to 10.26; K with Au, 0.51 to 1.24; K with Tl, 0.02 to 0.19; Sb with Au, 5.02 to 7.15; Sb with Tl, 3.31 to 4.83; Au with Tl, 0.86 to 1.49.
In S15, in a cell of 60 atoms: K with Sb, 5.39 to 10.12; K with Au, -0.02 to 1.52; K with Tl, 0.00 to 0.16; Sb with Au, 4.76 to 7.30; Sb with Tl, 3.32 to 4.94; Au with Tl, 0.38 to 1.44.
In S23, in a cell of 60 atoms: K with Sb, 7.74 to 9.95; K with Au, 0.34 to 1.39; K with Tl, 0.00 to 0.19; Sb with Au, 4.86 to 7.47; Sb with Tl, 3.55 to 5.93; Au with Tl, 1.16 to 1.34.
In S24, in a cell of 60 atoms: K with Sb, 6.12 to 10.93; K with Au, 0.00 to 1.97; K with Tl, 0.01 to 0.22; Sb with Au, 7.06 to 7.30; Sb with Tl, 3.04 to 4.24; Au with Tl, 0.22 to 0.89.
In S25, in a cell of 60 atoms: K with Sb, 7.31 to 9.69; K with Au, 0.25 to 1.35; K with Tl, 0.05 to 0.13; Sb with Au, 4.93 to 7.49; Sb with Tl, 3.39 to 5.63; Au with Tl, 1.18 to 1.45.
In S28, in a cell of 60 atoms: K with Sb, 7.20 to 10.50; K with Au, 0.00 to 1.62; K with Tl, -0.01 to 0.25; Sb with Au, 7.07 to 7.36; Sb with Tl, 3.42 to 4.14; Au with Tl, 0.23 to 0.85.
In S33, in a cell of 60 atoms: K with Sb, 6.78 to 10.73; K with Au, 0.27 to 1.38; K with Tl, 0.05 to 0.17; Sb with Au, 5.00 to 7.35; Sb with Tl, 3.51 to 5.69; Au with Tl, 1.11 to 1.38.
In S53, in a cell of 60 atoms: K with Sb, 6.94 to 10.97; K with Au, 0.60 to 1.36; K with Tl, 0.00 to 0.19; Sb with Au, 4.92 to 7.35; Sb with Tl, 2.87 to 4.73; Au with Tl, 0.31 to 1.87.
In S55, in a cell of 60 atoms: K with Sb, 7.24 to 9.70; K with Au, 0.13 to 1.32; K with Tl, 0.00 to 0.13; Sb with Au, 4.88 to 7.40; Sb with Tl, 3.24 to 4.05; Au with Tl, 0.77 to 0.88.
In S57, in a cell of 60 atoms: K with Sb, 7.48 to 10.60; K with Au, 0.25 to 1.60; K with Tl, -0.03 to 0.14; Sb with Au, 4.57 to 7.38; Sb with Tl, 3.28 to 5.71; Au with Tl, 1.13 to 1.40.
In S62, in a cell of 60 atoms: K with Sb, 7.03 to 9.96; K with Au, 0.27 to 1.32; K with Tl, 0.06 to 0.13; Sb with Au, 4.76 to 7.45; Sb with Tl, 3.01 to 5.58; Au with Tl, 1.17 to 1.39.
In S65, in a cell of 60 atoms: K with Sb, 6.99 to 9.78; K with Au, 0.33 to 1.33; K with Tl, 0.01 to 0.16; Sb with Au, 4.78 to 7.38; Sb with Tl, 3.13 to 5.55; Au with Tl, 1.12 to 1.34.
In S2695, in a cell of 60 atoms: K with Sb, 4.06 to 5.50; K with Au, -0.17 to -0.13; K with Tl, -0.15 to -0.11; Sb with Au, 1.30 to 2.47; Sb with Tl, 1.07 to 1.83; Au with Tl, -0.06 to -0.05.

## Framework F1

Framework F1 was taken from state S1. In its cell of 60 atoms, K, Au and Tl share sites, which gives 2970 arrangements. With the shared sites taken as alike it has space group P1, and 1 symmetry operations map the cell on itself. Symmetry leaves 2970 distinct ones, and all were relaxed. In 2899 the atoms left the framework as they relaxed. Most random orderings don't keep this framework.

At 300 K, kT = 0.02585 eV. For F1, the 10 largest terms g exp(−ΔE/kT), with ΔE in eV for the cell of 60 atoms above its lowest ordering, and g the number of arrangements that an ordering stands for:
1 × exp(−0.0000/0.02585) = 1
1 × exp(−0.0069/0.02585) = 0.7657
1 × exp(−0.0089/0.02585) = 0.7076
1 × exp(−0.0148/0.02585) = 0.5637
1 × exp(−0.0184/0.02585) = 0.4915
1 × exp(−0.0215/0.02585) = 0.4347
1 × exp(−0.0250/0.02585) = 0.3799
1 × exp(−0.0284/0.02585) = 0.3328
1 × exp(−0.0288/0.02585) = 0.3282
1 × exp(−0.0306/0.02585) = 0.3062
The other 2960 orderings add 2.429.
Z = 7.74, so F = −kT ln Z = -0.0529 eV for the cell, or -0.88 meV/atom. The mean ΔE is 0.0293 eV, so S = ln Z + ⟨ΔE⟩/kT = 2.046 + 1.133 = 3.180 k for the cell, against ln 2970 = 7.996 k for a random arrangement.

At 900 K, kT = 0.07756 eV. For F1, the 10 largest terms g exp(−ΔE/kT), with ΔE in eV for the cell of 60 atoms above its lowest ordering, and g the number of arrangements that an ordering stands for:
1 × exp(−0.0000/0.07756) = 1
1 × exp(−0.0069/0.07756) = 0.9149
1 × exp(−0.0089/0.07756) = 0.8911
1 × exp(−0.0148/0.07756) = 0.8261
1 × exp(−0.0184/0.07756) = 0.7892
1 × exp(−0.0215/0.07756) = 0.7575
1 × exp(−0.0250/0.07756) = 0.7243
1 × exp(−0.0284/0.07756) = 0.693
1 × exp(−0.0288/0.07756) = 0.6898
1 × exp(−0.0306/0.07756) = 0.674
The other 2960 orderings add 18.65.
Z = 26.61, so F = −kT ln Z = -0.2545 eV for the cell, or -4.24 meV/atom. The mean ΔE is 0.0769 eV, so S = ln Z + ⟨ΔE⟩/kT = 3.281 + 0.992 = 4.273 k for the cell, against ln 2970 = 7.996 k for a random arrangement.

For F1 against temperature: the mean energy and the free energy of the arrangements (meV/atom above the lowest state, without vibrations), their entropy and heat capacity (k per atom), the lowest ordering's share, and the Warren–Cowley parameters of nearest shared sites (K-Au, K-Tl, Au-Tl), which are negative where unlike neighbours are commoner than by chance. Where the atoms' sizes differ much, that shell can miss the longer bonds, and since the parameters are normalised by the overall composition they can then pass their usual bounds. An ordering's symmetry copies count as arrangements here. A random arrangement's entropy is 0.133 k per atom.
100 K: E 0.0, F -0.3, S 0.031, C 0.022, lowest 41%, α 0.46 0.41 -0.34; 71% has left the framework
200 K: E +0.2, F -0.6, S 0.045, C 0.020, lowest 20%, α 0.39 0.27 -0.16; 59% has left the framework
300 K: E +0.3, F -1.0, S 0.053, C 0.021, lowest 13%, α 0.35 0.18 -0.04; 55% has left the framework
450 K: E +0.6, F -1.8, S 0.061, C 0.019, lowest 8.1%, α 0.32 0.09 0.05; 53% has left the framework
600 K: E +0.8, F -2.6, S 0.066, C 0.015, lowest 5.8%, α 0.30 0.04 0.09; 52% has left the framework
750 K: E +1.0, F -3.5, S 0.069, C 0.012, lowest 4.5%, α 0.30 0.00 0.11; 51% has left the framework
900 K: E +1.1, F -4.4, S 0.071, C 0.010, lowest 3.8%, α 0.29 -0.03 0.12; 51% has left the framework
1050 K: E +1.3, F -5.3, S 0.073, C 0.009, lowest 3.2%, α 0.29 -0.05 0.12; 51% has left the framework
1200 K: E +1.4, F -6.3, S 0.074, C 0.009, lowest 2.9%, α 0.29 -0.06 0.13; 52% has left the framework
1500 K: E +1.6, F -8.2, S 0.076, C 0.013, lowest 2.4%, α 0.28 -0.08 0.13; 52% has left the framework
1800 K: E +2.0, F -10.2, S 0.079, C 0.019, lowest 2.0%, α 0.27 -0.10 0.12; 54% has left the framework

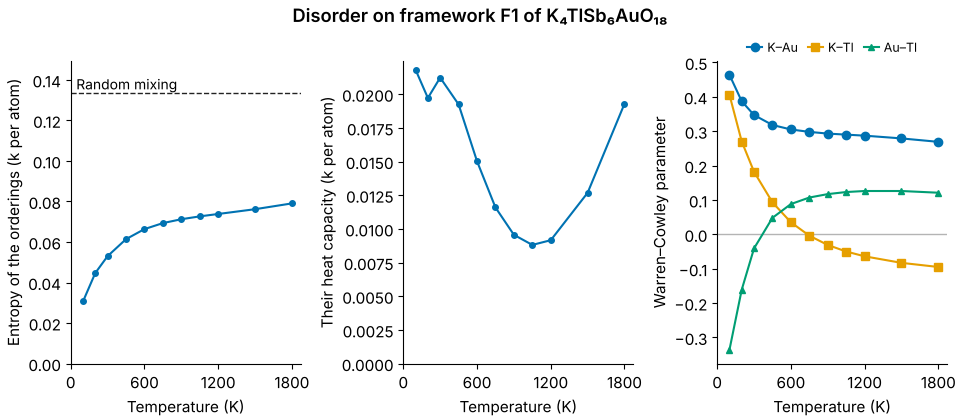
The orderings of framework F1 in equilibrium, without vibrations. Their entropy is 0.053 k per atom at 300 K and 0.071 at 900 K, against 0.133 for random mixing. A negative Warren–Cowley parameter means that unlike neighbours are commoner than by chance; up to 71% of the weight is on orderings that left the framework.

The lowest ordering of F1:
P1; a 9.231, b 9.265, c 12.817, α 75.0, β 81.9, γ 60.1
K 0.680 0.953 0.540
K 0.947 0.966 0.012
K 0.674 0.317 0.465
K 0.340 0.994 0.463
K 0.346 0.630 0.536
K 0.018 0.649 0.461
K 0.868 0.363 0.007
K 0.007 0.296 0.538
Tl 0.342 0.154 0.036
Tl 0.668 0.810 0.960
Sb 0.675 0.553 0.741
Sb 0.013 0.053 0.264
Sb 0.672 0.222 0.748
Sb 0.008 0.392 0.255
Sb 0.341 0.224 0.741
Sb 0.681 0.724 0.258
Sb 0.336 0.893 0.748
Sb 0.682 0.055 0.255
Sb 0.007 0.894 0.742
Sb 0.351 0.388 0.254
Sb 0.009 0.551 0.745
Sb 0.346 0.731 0.252
Au 0.443 0.600 0.998
Au 0.125 0.568 0.996
O 0.142 0.888 0.169
O 0.816 0.158 0.170
O 0.089 0.215 0.170
O 0.873 0.124 0.653
O 0.546 0.185 0.652
O 0.607 0.453 0.653
O 0.875 0.957 0.353
O 0.215 0.888 0.352
O 0.946 0.225 0.353
O 0.465 0.267 0.833
O 0.803 0.984 0.834
O 0.751 0.321 0.834
O 0.807 0.549 0.168
O 0.477 0.838 0.168
O 0.760 0.882 0.168
O 0.537 0.786 0.656
O 0.211 0.853 0.653
O 0.273 0.121 0.652
O 0.545 0.622 0.345
O 0.882 0.559 0.347
O 0.609 0.893 0.349
O 0.131 0.934 0.834
O 0.466 0.652 0.836
O 0.417 0.987 0.832
O 0.478 0.216 0.166
O 0.146 0.495 0.160
O 0.426 0.552 0.161
O 0.209 0.457 0.651
O 0.876 0.524 0.649
O 0.945 0.783 0.657
O 0.208 0.300 0.342
O 0.547 0.226 0.346
O 0.280 0.562 0.339
O 0.798 0.604 0.830
O 0.132 0.318 0.832
O 0.083 0.651 0.836
K has 5 or 6 O at 2.55–3.01 Å; Tl has 5 O at 2.56–3.05 Å; Sb has 6 O at 1.96–2.06 Å; Au has 2 O at 2.01–2.03 Å.
Volume 15.30 Å³/atom. Energy -0.1 meV/atom.

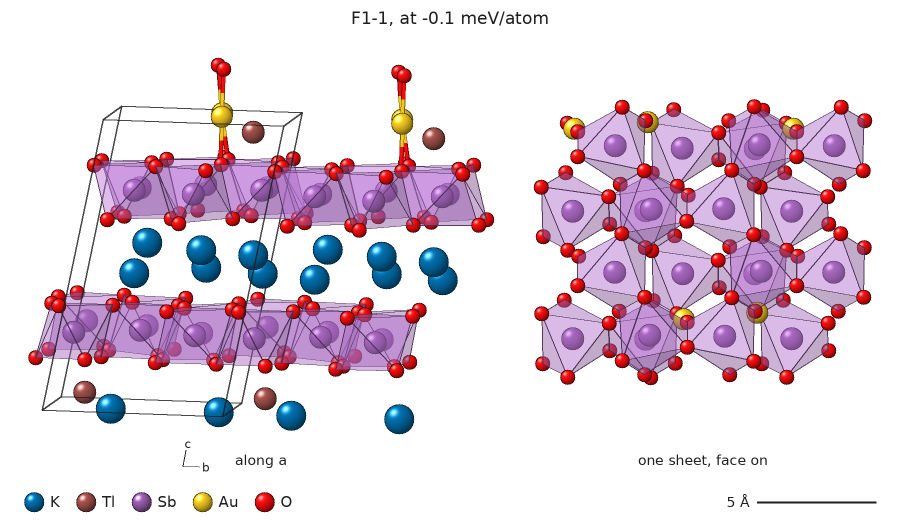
F1-1, at -0.1 meV/atom, seen along a (left) and as one sheet, face on (right), with its conventional cell outlined. Polyhedra are drawn round Sb, and the bonds of K and Tl are left out.

The special quasirandom structure of F1, relaxed:
P1; a 9.245, b 9.245, c 12.836, α 79.7, β 82.7, γ 60.2
K 0.530 0.646 0.037
K 0.141 0.263 0.486
K 0.866 0.980 0.038
K 0.669 0.377 0.519
K 0.874 0.664 0.960
K 0.195 0.314 0.037
K 0.200 0.997 0.962
K 0.493 0.851 0.500
Tl 0.537 0.328 0.951
Tl 0.829 0.923 0.423
Sb 0.512 0.273 0.246
Sb 0.882 0.040 0.752
Sb 0.845 0.275 0.240
Sb 0.551 0.038 0.754
Sb 0.845 0.604 0.243
Sb 0.220 0.369 0.748
Sb 0.181 0.599 0.243
Sb 0.879 0.371 0.760
Sb 0.183 0.937 0.248
Sb 0.549 0.706 0.760
Sb 0.515 0.936 0.236
Sb 0.213 0.713 0.756
Au 0.917 0.695 0.577
Au 0.261 0.623 0.499
O 0.073 0.890 0.847
O 0.809 0.216 0.848
O 0.744 0.952 0.844
O 0.968 0.049 0.332
O 0.913 0.382 0.331
O 0.642 0.318 0.334
O 0.956 0.194 0.667
O 0.019 0.854 0.668
O 0.682 0.135 0.667
O 0.786 0.492 0.150
O 0.057 0.154 0.157
O 0.722 0.216 0.156
O 0.411 0.226 0.841
O 0.145 0.551 0.837
O 0.080 0.286 0.842
O 0.299 0.377 0.331
O 0.244 0.711 0.340
O 0.965 0.670 0.326
O 0.295 0.529 0.658
O 0.352 0.183 0.665
O 0.019 0.458 0.664
O 0.121 0.823 0.161
O 0.391 0.494 0.158
O 0.054 0.553 0.152
O 0.744 0.553 0.850
O 0.475 0.888 0.849
O 0.409 0.616 0.848
O 0.634 0.717 0.327
O 0.590 0.042 0.329
O 0.308 0.994 0.331
O 0.630 0.851 0.671
O 0.682 0.522 0.673
O 0.350 0.804 0.674
O 0.447 0.160 0.157
O 0.723 0.822 0.149
O 0.384 0.886 0.153
K has 5 or 6 O at 2.52–3.11 Å; Tl has 3 O at 2.23–2.51 Å; Sb has 6 O at 1.96–2.07 Å; Au has 1 or 2 O at 2.05–2.07 Å; Tl–Au contacts of 2.50 Å.
Volume 15.59 Å³/atom. Energy +19.2 meV/atom.

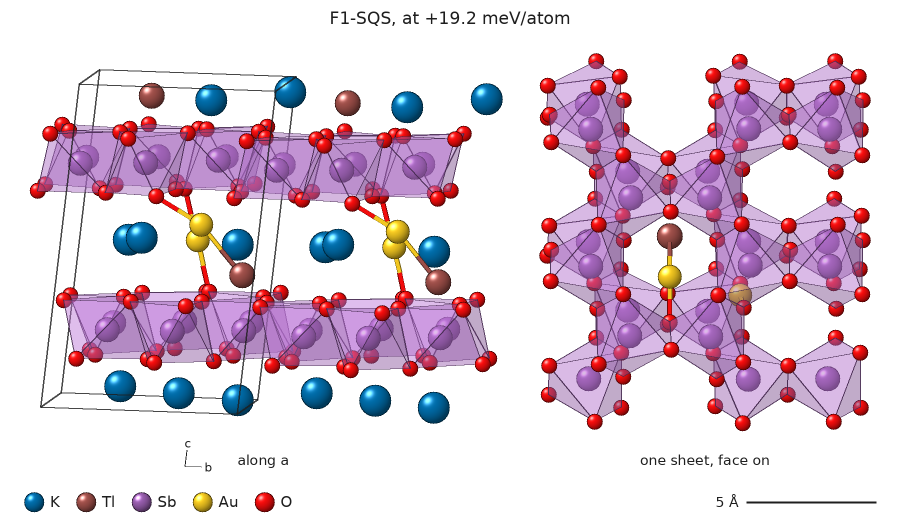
F1-SQS, at +19.2 meV/atom, seen along a (left) and as one sheet, face on (right), with its conventional cell outlined. Polyhedra are drawn round Sb, and the bonds of K and Tl are left out.

## Framework F2

Framework F2 was taken from state S2695. In its cell of 60 atoms, K, Au and Tl share sites, which gives 2970 arrangements. With the shared sites taken as alike it has space group Pm-3m, and 192 symmetry operations map the cell on itself. Symmetry leaves 85 distinct ones, and all were relaxed.

At 300 K, kT = 0.02585 eV. For F2, the 10 largest terms g exp(−ΔE/kT), with ΔE in eV for the cell of 60 atoms above its lowest ordering, and g the number of arrangements that an ordering stands for:
48 × exp(−0.0256/0.02585) = 17.82
12 × exp(−0.0000/0.02585) = 12
48 × exp(−0.0379/0.02585) = 11.07
48 × exp(−0.0422/0.02585) = 9.368
24 × exp(−0.0394/0.02585) = 5.236
48 × exp(−0.0574/0.02585) = 5.22
48 × exp(−0.0575/0.02585) = 5.195
48 × exp(−0.0598/0.02585) = 4.757
48 × exp(−0.0606/0.02585) = 4.605
12 × exp(−0.0261/0.02585) = 4.372
The other 75 orderings add 69.05.
Z = 148.7, so F = −kT ln Z = -0.1293 eV for the cell, or -2.16 meV/atom. The mean ΔE is 0.0530 eV, so S = ln Z + ⟨ΔE⟩/kT = 5.002 + 2.051 = 7.053 k for the cell, against ln 2970 = 7.996 k for a random arrangement.

At 900 K, kT = 0.07756 eV. For F2, the 10 largest terms g exp(−ΔE/kT), with ΔE in eV for the cell of 60 atoms above its lowest ordering, and g the number of arrangements that an ordering stands for:
48 × exp(−0.0256/0.07756) = 34.5
48 × exp(−0.0379/0.07756) = 29.44
48 × exp(−0.0422/0.07756) = 27.84
48 × exp(−0.0574/0.07756) = 22.91
48 × exp(−0.0575/0.07756) = 22.88
48 × exp(−0.0598/0.07756) = 22.21
48 × exp(−0.0606/0.07756) = 21.97
48 × exp(−0.0637/0.07756) = 21.11
48 × exp(−0.0664/0.07756) = 20.38
48 × exp(−0.0694/0.07756) = 19.61
The other 75 orderings add 607.5.
Z = 850.4, so F = −kT ln Z = -0.5232 eV for the cell, or -8.72 meV/atom. The mean ΔE is 0.0854 eV, so S = ln Z + ⟨ΔE⟩/kT = 6.746 + 1.101 = 7.847 k for the cell, against ln 2970 = 7.996 k for a random arrangement.

For F2 against temperature: the mean energy and the free energy of the arrangements (meV/atom above the lowest state, without vibrations), their entropy and heat capacity (k per atom), the lowest ordering's share, and the Warren–Cowley parameters of nearest shared sites (K-Au, K-Tl, Au-Tl), which are negative where unlike neighbours are commoner than by chance. Where the atoms' sizes differ much, that shell can miss the longer bonds, and since the parameters are normalised by the overall composition they can then pass their usual bounds. An ordering's symmetry copies count as arrangements here. A random arrangement's entropy is 0.133 k per atom.
100 K: E +157.7, F +157.2, S 0.067, C 0.060, lowest 69%, α -0.45 -0.19 0.84
200 K: E +158.2, F +156.4, S 0.105, C 0.039, lowest 19%, α -0.30 -0.08 0.44
300 K: E +158.4, F +155.4, S 0.118, C 0.023, lowest 8.1%, α -0.23 -0.06 0.28
450 K: E +158.7, F +153.8, S 0.125, C 0.014, lowest 3.7%, α -0.18 -0.07 0.17
600 K: E +158.8, F +152.2, S 0.128, C 0.009, lowest 2.4%, α -0.16 -0.07 0.11
750 K: E +158.9, F +150.5, S 0.130, C 0.006, lowest 1.7%, α -0.14 -0.07 0.07
900 K: E +159.0, F +148.8, S 0.131, C 0.005, lowest 1.4%, α -0.14 -0.08 0.04
1050 K: E +159.0, F +147.1, S 0.131, C 0.004, lowest 1.2%, α -0.13 -0.08 0.03
1200 K: E +159.1, F +145.4, S 0.132, C 0.003, lowest 1.1%, α -0.12 -0.08 0.01
1500 K: E +159.1, F +142.0, S 0.132, C 0.002, lowest 0.9%, α -0.12 -0.08 -0.01
1800 K: E +159.2, F +138.6, S 0.133, C 0.001, lowest 0.8%, α -0.11 -0.09 -0.02

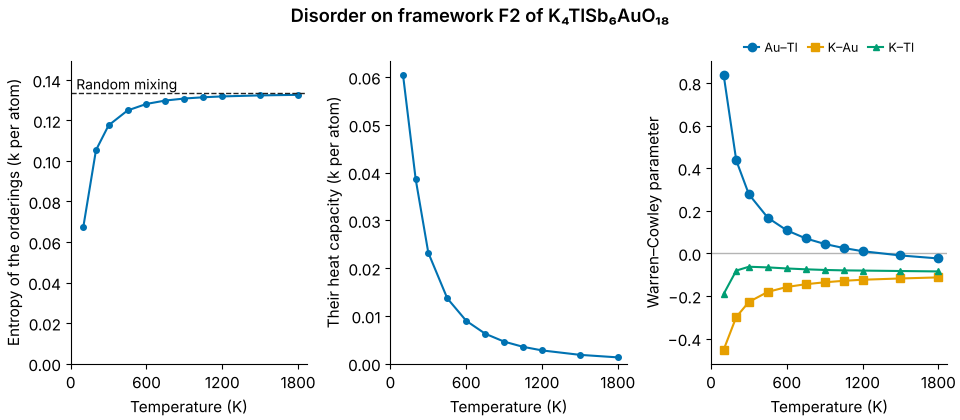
The orderings of framework F2 in equilibrium, without vibrations. Their entropy is 0.118 k per atom at 300 K and 0.131 at 900 K, against 0.133 for random mixing. A negative Warren–Cowley parameter means that unlike neighbours are commoner than by chance.

The lowest ordering of F2:
Pmmm; a 7.858, b 7.883, c 11.820, α 90.0, β 90.0, γ 90.0
K 2r 0.000 0.500 0.837
K 2q 0.000 0.000 0.165
K 1g 0.000 0.500 0.500
K 1d 0.500 0.000 0.500
K 2t 0.500 0.500 0.830
Tl 2s 0.500 0.000 0.168
Sb 8A 0.248 0.249 0.335
Sb 4y 0.250 0.252 0.000
Au 1c 0.000 0.000 0.500
Au 1h 0.500 0.500 0.500
O 4u 0.000 0.727 0.325
O 8A 0.252 0.738 0.833
O 2m 0.000 0.249 0.000
O 4z 0.227 0.776 0.500
O 4w 0.236 0.000 0.676
O 2i 0.243 0.000 0.000
O 4x 0.270 0.500 0.350
O 2k 0.246 0.500 0.000
O 4v 0.500 0.761 0.343
O 2o 0.500 0.260 0.000
K has 12 O at 2.62–3.07 Å; Tl has 12 O at 2.78–2.85 Å; Sb has 6 O at 1.95–1.99 Å; Au has 8 or 12 O at 2.51–2.99 Å (uncounted ones from 3.05).
Volume 12.20 Å³/atom. Energy +157.6 meV/atom.

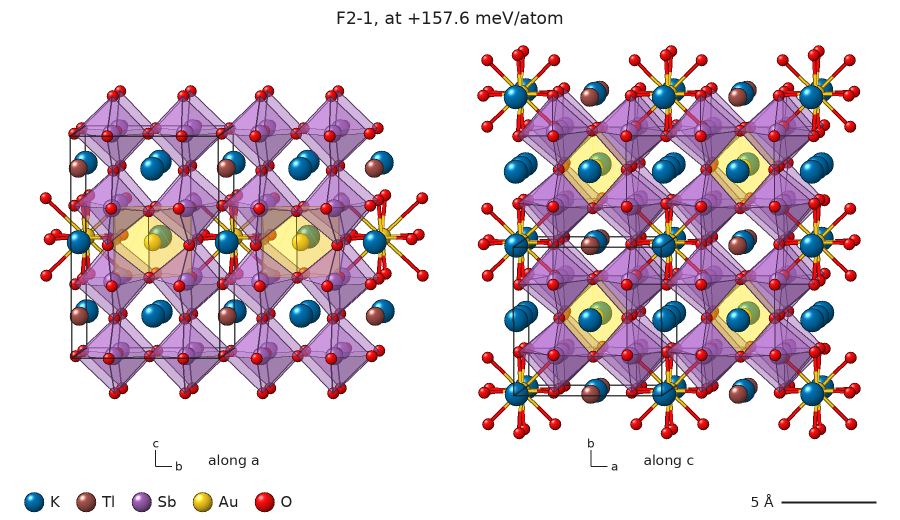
F2-1, at +157.6 meV/atom, seen along a (left) and along c (right), with its conventional cell outlined. Polyhedra are drawn round Sb and Au where four to nine neighbours enclose it, and the bonds of K and Tl are left out.

The special quasirandom structure of F2, relaxed:
Pmm2; a 7.867, b 7.874, c 11.820, α 90.0, β 90.0, γ 90.0
K 1a 0.000 0.000 0.003
K 1b 0.000 0.500 0.333
K 1a 0.000 0.000 0.666
K 1a 0.000 0.000 0.333
K 1c 0.500 0.000 0.001
K 1d 0.500 0.500 0.333
K 1d 0.500 0.500 0.664
K 1c 0.500 0.000 0.335
Tl 1b 0.000 0.500 0.667
Tl 1b 0.000 0.500 0.000
Sb 4i 0.252 0.247 0.833
Sb 4i 0.250 0.249 0.500
Sb 4i 0.252 0.249 0.167
Au 1c 0.500 0.000 0.664
Au 1d 0.500 0.500 0.999
O 2g 0.000 0.742 0.837
O 4i 0.249 0.751 0.333
O 4i 0.247 0.250 0.666
O 2g 0.000 0.748 0.167
O 2g 0.000 0.245 0.497
O 4i 0.261 0.753 0.000
O 2e 0.244 0.000 0.167
O 2e 0.253 0.000 0.500
O 2f 0.281 0.500 0.838
O 2f 0.252 0.500 0.497
O 2f 0.261 0.500 0.168
O 2e 0.228 0.000 0.837
O 2h 0.500 0.782 0.821
O 2h 0.500 0.760 0.172
O 2h 0.500 0.251 0.501
K has 12 O at 2.66–2.89 Å; Tl has 12 O at 2.71–2.99 Å; Sb has 6 O at 1.95–2.00 Å; Au has 12 O at 2.52–3.06 Å.
Volume 12.20 Å³/atom. Energy +159.4 meV/atom.

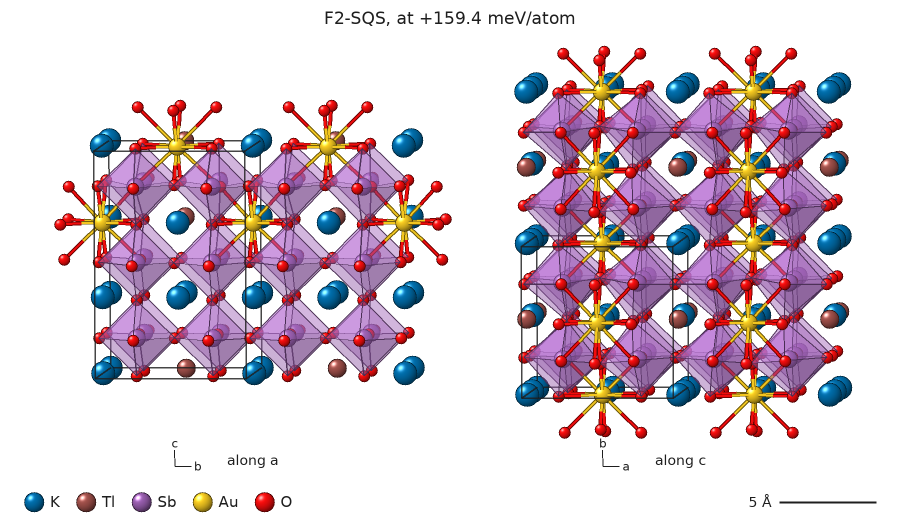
F2-SQS, at +159.4 meV/atom, seen along a (left) and along c (right), with its conventional cell outlined. Polyhedra are drawn round Sb, and the bonds of K and Tl are left out.

## Competing phases

389 phases of these elements were relaxed in the same potential. They are known or predicted structures, some with an element swapped. The lowest mixture of them with the composition K4TlSb6AuO18, by shares of the atoms, with formation energies in eV per atom:
0.6250 of KSbO3 (Pn-3), -1.8356
0.0833 of TlSbO3 (R-3), -1.3901
0.0333 of Au (Fm-3m), 0.0000
0.1583 of KSb5O13 (Cmcm), -1.6241
0.1000 of TlSbO4 (P21/c), -1.2862
The mixture's formation energy is -1.6488 and that of the lowest state of K4TlSb6AuO18 is -1.6132 eV per atom, so the crystal lies 35.6 meV/atom above the mixture at 0 K, without zero-point energy. At 0 K in this potential, K4TlSb6AuO18 is unstable against decomposition into KSbO3, TlSbO3, Au, KSb5O13 and TlSbO4. A competing phase that the list lacks would raise that height.

Other phases, with the space group that each started in, its formation energy in eV per atom and its height in meV per atom above that mixture's plane:
K2Sb4O11 (C2/m) -1.714, +3
KSbO3 (R-3) -1.830, +6
Au (P63/mmc) 0.009, +8
Au (Cmcm) 0.009, +8
K3Sb5O14 (Pba2) -1.735, +9
TlSbO4 (P21/c) -1.277, +10
TlSb2O6 (P-31m) -1.406, +12
KSbO3 (Fd-3m) -1.815, +21
TlSb5O13 (Cmcm) -1.479, +28
TlSbO4 (Cmmm) -1.224, +62
Tl3SbO7 (Cmcm) -1.049, +70
TlSb2O6 (P-31m) -1.341, +76
Sb2O5 (C2/c) -1.472, +77
SbO2 (C2/c) -1.560, +118
SbO2 (Pna21) -1.556, +123
Tl2Sb3O9 (Pn-3) -1.284, +124
SbO2 (Pnna) -1.551, +128
Tl2O3 (Ia-3) -0.791, +128
Tl2O3 (R-3c) -0.774, +144
Tl2O3 (Pbca) -0.771, +148
Sb6O13 (P21/m) -1.457, +174
Sb6O13 (Imm2) -1.457, +174
SbAuO3 (C2/m) -0.959, +201
Tl5SbO5 (Cmc21) -0.984, +205
TlAuO2 (R-3m) -0.427, +243
TlAuO2 (P63/mmc) -0.426, +244
K2Sb2O5 (P1) -1.699, +256
SbAuO4 (Cmmm) -0.832, +263
Sb3O8 (P2/c) -1.245, +268
TlAu5 (P6/mmm) 0.079, +270
KAu12 (I4/mmm) 0.012, +272
TlO (Aem2) -0.667, +290
Sb4O7 (P-1) -1.462, +300
K3SbO4 (P-1) -1.784, +303
TlAu3O6 (C2/m) -0.266, +309
Tl4O3 (P21/m) -0.672, +313
Tl2Au7 (R-3m) 0.063, +317
KTlO2 (R-3m) -1.196, +318
TlAu3 (C2/m) 0.055, +342
K3SbO4 (P2/c) -1.744, +343
KTlAu10 (Pmmm) -0.019, +358
TlAu3 (Pmmn) 0.083, +369
KAuO2 (Pmmm) -0.850, +377
TlSbO2 (C2/c) -1.161, +385
KAuO2 (C2/m) -0.839, +388
KAuO2 (Cmcm) -0.837, +390
KSb3O5 (P21/c) -1.571, +398
KSb5O8 (P-1) -1.529, +402
Sb2O3 (Fd-3m) -1.452, +409
KSbO2 (C2/c) -1.688, +415
Sb2O3 (Pccn) -1.446, +416
TlAu2 (Fd-3m) 0.035, +418
AuO (C2/c) 0.049, +432
AuO (P21/c) 0.049, +432
KTl2Au9 (R-3m) -0.040, +433
TlAu2 (P63/mmc) 0.051, +434
K2Sb4O7 (C2/c) -1.576, +434
Au2O3 (Fdd2) -0.025, +435
Sb2O3 (P21/c) -1.424, +437
KSbO2 (Pbcm) -1.661, +442
KAu5 (P6/mmm) -0.120, +442
Sb2O3 (P212121) -1.416, +445
Tl4Sb2O5 (Cm) -0.956, +447
Tl2O (R-3m) -0.569, +451
Tl2O (C2/m) -0.569, +451
AuO (I41/a) 0.075, +458
KAu2O4 (I41/a) -0.431, +489
Tl3Au5 (P-1) 0.067, +498
Au3O4 (P21/c) 0.062, +500
K4Sb2O5 (Pnma) -1.705, +508
KAuO (I4/mmm) -0.860, +520
Tl2Au3 (Fdd2) 0.064, +523
K2Tl12O7 (P-3) -0.707, +525
K4Sb2O5 (P-1) -1.684, +528
K4Sb2O5 (Cm) -1.681, +532
K5SbO5 (C2/c) -1.661, +540
Tl2Au3 (P-3m1) 0.096, +555
Tl3Au4 (P21/m) 0.071, +562
Tl6Au7 (R-3m) 0.040, +570
K3SbO3 (P213) -1.694, +581
K3Au2O4 (Cmcm) -0.880, +586
Tl6AuO2 (C2/m) -0.341, +594
K3SbO3 (I-43m) -1.677, +598
Tl5Au6 (Cmmm) 0.078, +599
K5SbO5 (C2) -1.601, +600
TlAu (P21/m) 0.033, +606
K2Au7 (R-3m) -0.139, +611
TlAu (P63/mmc) 0.043, +617
TlAu (Pnma) 0.051, +625
K3AuO3 (P21/c) -1.126, +648
K3AuO3 (P42/mnm) -1.112, +663
K3TlO3 (P21/c) -1.262, +677
K2AuO2 (I4/mmm) -0.976, +681
K3TlO3 (C2/m) -1.252, +686
Tl4Au3 (P-3) 0.040, +696
KAu3 (R-3m) -0.145, +699
Tl5Au4 (C2/m) 0.064, +702
KTlO (C2/m) -1.059, +704
KO2 (Immm) -0.906, +730
KO2 (C2/m) -0.903, +733
KO2 (I4/mmm) -0.903, +733
Tl7Au5 (Cm) 0.065, +734
KO2 (P21/c) -0.894, +742
K5Tl2O5 (C2/m) -1.162, +755
Tl3Au2 (Pnma) 0.070, +759
KTl2Au4 (I4/mcm) -0.048, +762
O2 (C2/m) 0.000, +767
O2 (P41212) 0.003, +770
Tl2Au (I4/mcm) 0.010, +775
Tl4O (P-3m1) -0.294, +777
Tl7Au4 (P-6m2) 0.049, +779
Tl5Au3 (Pbam) 0.063, +780
Tl2Au (C2/m) 0.022, +786
K4AuO4 (I4/m) -1.052, +789
KO3 (I4/mcm) -0.628, +791
Tl2Au (Fm-3m) 0.028, +792
K7SbO6 (P-1) -1.472, +794
KO4 (Immm) -0.486, +802
K3TlAu8 (R3m) -0.133, +806
KO3 (Imm2) -0.613, +806
K2O3 (I-43d) -0.999, +811
K2O9 (P21/c) -0.427, +814
Tl2Au (I4/mcm) 0.050, +815
K7SbO6 (R3) -1.449, +817
KO8 (P1) -0.233, +823
K3AuO2 (P41212) -1.119, +824
K5TlO4 (Pbca) -1.277, +832
Tl7Au3 (Im-3m) 0.038, +841
K3AuO2 (P42/mnm) -1.101, +842
KO8 (Cm) -0.214, +842
Tl2SbAu4 (P-1) 0.017, +845
K5AuO4 (P4/n) -1.147, +847
KO (Cmce) -1.216, +854
KO (Immm) -1.215, +855
KO8 (C2) -0.200, +857
Tl5Au2 (C2/c) 0.040, +860
KO (P-62m) -1.196, +874
KTl6Au4 (P-6m2) -0.058, +875
Tl3Au (Cmcm) 0.016, +877
K3Au7 (Cmmm) -0.127, +886
KTl6Au4 (Fddd) -0.044, +888
Tl4Au (P4/nbm) 0.020, +938
K2Tl12Au7 (P-6) -0.037, +940
KAu2 (P63/mmc) -0.182, +943
KAu2 (Fd-3m) -0.178, +947
KTl4Au3 (P4/mmm) -0.043, +953
Tl5Au (Pnma) 0.022, +978
K4TlAu8 (C2/m) -0.140, +986
K3TlO2 (Pnma) -1.135, +999
K3Tl5Au6 (Immm) -0.121, +1012
Tl13Au2 (P-1) 0.025, +1019
KTl2Au2 (C2/m) -0.105, +1028
Tl7Au (R-3m) 0.042, +1046
KTl4Au2 (Pnma) -0.089, +1049
Tl8Au (I4/mmm) 0.035, +1055
KTl2Au2 (I4/mmm) -0.076, +1058
K3TlAu5 (Imma) -0.183, +1070
KSb2Au6 (P4/mmm) -0.068, +1086
Tl12Au (Im-3) 0.036, +1095
K4SbAu8 (C2/m) -0.207, +1100
Tl15Au (P-6m2) 0.030, +1106
K5Au3O2 (Pbam) -0.734, +1107
K2Tl5Au3 (Cmc21) -0.107, +1142
K2TlAu3 (Pmma) -0.170, +1146
Tl (P63/mmc) 0.000, +1147
Tl (Im-3m) 0.000, +1147
Tl (Fm-3m) 0.002, +1150
Tl (P63/mmc) 0.003, +1150
K2Au3 (Cmce) -0.183, +1167
K2Au3 (Immm) -0.181, +1169
K3Tl7Au4 (C2/m) -0.110, +1187
K4Sb2O3 (P63mc) -1.341, +1192
K5TlO3 (C2/m) -1.064, +1194
K3Tl4Au4 (Immm) -0.143, +1195
TlSbAu2 (Pmc21) 0.055, +1217
SbAu2 (Pnma) 0.062, +1230
KSb2Au5 (Immm) -0.059, +1238
KTl4Au (Pmma) -0.086, +1241
K7Au5O2 (Immm) -0.554, +1242
KTl2Au (Cmcm) -0.144, +1273
Tl15Sb (P-6m2) 0.004, +1298
K3Au4 (Cmcm) -0.146, +1300
KTl11 (P6/mmm) -0.022, +1310
Tl2Sb2Au3 (C2/m) -0.018, +1311
Tl2Sb2Au3 (C2/m) -0.014, +1314
KTl12 (I4/mmm) -0.004, +1315
K2O (Fm-3m) -1.182, +1324
K2O (Pbca) -1.182, +1324
K2O (Immm) -1.182, +1324
KTl8 (I4/mmm) -0.048, +1346
Tl12Sb (Im-3) 0.021, +1349
KTlAu (Pnma) -0.155, +1353
KSb2Au4 (R-3m) -0.120, +1363
KTl7 (Fm-3m) -0.019, +1406
Tl8Sb (I4/mmm) 0.001, +1410
K3Tl2Au3 (Cmcm) -0.141, +1412
K3AuO (Pm-3m) -0.752, +1426
K2TlAu2 (C2/c) -0.152, +1428
Tl7Sb (I4/mmm) 0.000, +1442
K10Au4O3 (I4/mmm) -0.672, +1449
Tl2SbAu (R3m) 0.003, +1452
KTl5 (Cmmm) -0.064, +1454
Sb2Au3 (Ibam) 0.055, +1456
K5AuO2 (Cmcm) -0.844, +1457
K7Au3O2 (I4/mmm) -0.638, +1458
K8Au2O3 (C2/m) -0.794, +1460
Tl13Sb2 (P-1) 0.003, +1465
K3TlAu3 (C2/m) -0.135, +1476
K4Au2O (I4/mmm) -0.555, +1483
K3AuO (P63/mmc) -0.684, +1494
TlSbAu (Pna21) -0.049, +1501
K3Tl13 (Amm2) -0.056, +1509
K6Au4O (P4/mnc) -0.384, +1526
Tl5Sb (Cmmm) -0.008, +1532
K12Au3O4 (Im-3m) -0.760, +1533
KTl4 (I4/mmm) -0.058, +1535
K3Tl11 (Immm) -0.087, +1537
KAu (P63/mmc) -0.145, +1542
K2Tl3Au (Cm) -0.148, +1551
K2Tl7 (P-3m1) -0.091, +1552
K2Sb3Au5 (Ibam) -0.172, +1554
KAu (Cmcm) -0.133, +1554
K8Au6O (R-3) -0.289, +1562
KSb2Au3 (C2/m) -0.158, +1572
KAu (Pm-3m) -0.113, +1574
KTl3 (Cmcm) -0.114, +1590
Tl13Sb3 (Amm2) 0.009, +1598
Tl5Sb2Au (R-3m) 0.009, +1601
Sb4Au5 (P21/c) 0.050, +1607
KTl3 (P63/mmc) -0.087, +1616
Tl4Sb (C2/m) 0.003, +1621
KTl3 (Fm-3m) -0.076, +1628
KTl3 (I4/mmm) -0.076, +1628
K2Sb2Au3 (C2/m) -0.334, +1631
Tl7Sb2 (Im-3m) -0.011, +1660
K6AuO2 (C2/m) -0.755, +1665
K7Au2O2 (C2/m) -0.619, +1668
KSb3Au4 (P4/mmm) -0.065, +1670
K3Tl7 (Cmcm) -0.137, +1678
K3Tl8 (C2/m) -0.065, +1689
K2Tl5 (C2/m) -0.089, +1695
K49Tl108 (Pm-3) -0.145, +1698
K7Au4O (C2/m) -0.328, +1704
K14Au6O3 (P3) -0.442, +1712
K3Sb2Au3 (R-3m) -0.423, +1718
Tl3Sb (P63/m) -0.007, +1729
KSb4Au5 (Pmmn) -0.009, +1729
Tl3Sb (P63/mmc) -0.005, +1731
K6Au3O (R-3) -0.367, +1735
K6Au5 (Immm) -0.105, +1735
KTl2 (Imma) -0.154, +1736
Tl3Sb (Pm-3m) 0.002, +1738
K9Au3O2 (P-3m1) -0.537, +1742
K5Au4 (P21/c) -0.130, +1744
K5Au4 (C2/m) -0.126, +1749
Tl3Sb2Au (C2/m) 0.019, +1761
SbAu (Fm-3m) 0.026, +1777
K5Tl9 (P-62m) -0.139, +1803
KSb2Au2 (C2/m) -0.257, +1819
K4Au3 (P-3) -0.108, +1820
K12Au5O2 (C2/m) -0.383, +1829
K12Au7O (R-3) -0.224, +1840
KSb2Au2 (P4/nmm) -0.231, +1846
Tl5Sb2 (C2/c) 0.033, +1853
K5Tl3O (Cmcm) -0.487, +1856
K3O (P-1) -0.850, +1873
KSb4Au4 (P42/n) -0.056, +1876
K7Au3O (Cmcm) -0.339, +1878
K7Au5 (I4mm) -0.076, +1892
K3O (P63/mcm) -0.826, +1897
K3Au2 (C2/c) -0.126, +1898
K3Sb4Au4 (C2/m) -0.295, +1899
Tl7Sb3 (P63mc) 0.052, +1906
K3Au2 (Immm) -0.117, +1908
KSbAu (Cmcm) -0.378, +1915
K8Tl11 (R-3c) -0.155, +1930
Tl2Sb (C2/m) 0.013, +1946
K2Tl3 (I4/mmm) -0.080, +1958
K12Au6O (R-3) -0.208, +1964
KSbAu (P-6m2) -0.317, +1975
K5Au3 (P4/ncc) -0.113, +1996
TlSb2Au (C2/m) -0.040, +1998
K5AuO (C2/c) -0.503, +2017
TlSb2Au (P2/m) -0.020, +2018
K8Au3O (C222) -0.292, +2022
KTl4Sb2 (Cmmm) -0.111, +2028
K3Tl4 (R-3m) -0.060, +2042
K2SbAu (Cmcm) -0.503, +2060
Tl5Sb3 (Cmmm) 0.029, +2060
KTl2Sb (Cmcm) -0.222, +2071
K7Au4 (P-6m2) -0.054, +2094
K6Tl7 (R-3m) -0.077, +2098
K2Sb4Au3 (Fmmm) -0.205, +2102
Sb3Au2 (R-3m) 0.012, +2114
KTl (Cmce) -0.144, +2117
KTl2Sb (Fm-3m) -0.172, +2120
KTl (Cmcm) -0.114, +2147
Tl3Sb2 (R-3c) 0.059, +2149
KTl (P63/mmc) -0.104, +2157
K2Au (C2/m) -0.088, +2162
KTl (Fd-3m) -0.098, +2163
Tl7Sb5 (Cm) 0.046, +2175
K8SbO2 (Immm) -0.733, +2179
KTl3Sb2 (Immm) -0.121, +2183
K8Au2O (C2/m) -0.341, +2183
K2Au (I4/mcm) -0.061, +2188
Tl4Sb3 (I4/mmm) 0.040, +2197
K6AuO (C2/m) -0.427, +2199
Sb3Au2 (C2/m) 0.111, +2213
K2Sb5Au3 (Ibam) -0.202, +2225
K5SbAu2 (I4/mcm) -0.321, +2226
K12TlAu5 (Immm) -0.084, +2230
K3Sb3Au2 (Cmcm) -0.349, +2230
Tl5Sb4 (C2/m) 0.043, +2238
K3Tl3Sb2 (Cmcm) -0.310, +2262
K9O2 (P21/m) -0.622, +2278
Sb2Au (Pa-3) -0.050, +2286
K6TlAu2 (Immm) -0.084, +2293
K5Tl4 (R-3m) -0.078, +2307
K7Au3 (P63mc) -0.046, +2316
KSb2Au (P2/m) -0.277, +2318
K10Tl7 (P21/c) -0.122, +2335
K5Au2 (C2/c) -0.060, +2350
K3Tl4Sb4 (Immm) -0.260, +2351
K3Sb4Au2 (C2/m) -0.326, +2355
K4TlAu (F-43m) -0.082, +2359
TlSb (C2/m) 0.034, +2359
K4TlAu (Fmmm) -0.032, +2409
K8Au3 (Pm-3m) -0.025, +2429
K5Sb2Au (R-3m) -0.512, +2473
K3Au (Cmcm) -0.053, +2478
K5Sb2Au (P63/mmc) -0.500, +2485
K6O (P63/m) -0.488, +2513
K6Tl2Sb3 (C2/c) -0.448, +2557
K2Tl (C2221) -0.055, +2577
K13O2 (P-1) -0.443, +2583
KSb3Au (Cmcm) -0.184, +2593
K7O (P-6m2) -0.414, +2634
KSb12Au4 (Im-3) -0.035, +2636
Sb3Au (R-3m) 0.016, +2643
K4Au (Ibam) -0.027, +2672
K9Au2 (P21/c) -0.017, +2744
K8Sb2Au (C2/m) -0.332, +2759
K5Au (Pmma) -0.017, +2795
K3Tl (Fm-3m) 0.018, +2836
K13Au2 (P-1) -0.005, +2919
K3Sb (P63cm) -0.486, +2920
K3Sb (P63/mmc) -0.486, +2921
K2Sb (Pnma) -0.484, +2933
K5Sb4 (C2/m) -0.498, +2934
K5Sb4 (Cm) -0.498, +2934
K3Sb (Fm-3m) -0.472, +2935
KTlSb4 (Pnma) -0.152, +2937
KSb (P21/c) -0.498, +2941
K4Sb3 (Cmcm) -0.486, +2944
KSb (P212121) -0.491, +2948
K27Sb10 (C2/m) -0.461, +2948
Sb5Au (C2/m) 0.030, +2949
K2Sb (P-62c) -0.454, +2963
K3Sb2 (Immm) -0.459, +2967
K5Sb4 (P-1) -0.439, +2993
K4Sb5 (C2/c) -0.377, +3069
K13Tl2 (P-1) -0.005, +3073
K2Sb3 (Fmmm) -0.367, +3084
K2Sb3 (Fddd) -0.366, +3085
K3Sb4 (Immm) -0.361, +3087
KSb2 (C2/m) -0.338, +3122
KSb2 (C2/m) -0.323, +3137
KSb2 (Fd-3m) -0.287, +3174
K (Fm-3m) 0.000, +3374
K (R-3m) 0.001, +3376
K (P63/mmc) 0.001, +3376
K (Im-3m) 0.003, +3377
Sb (R-3m) 0.000, +3503
Sb (Pmma) 0.044, +3547
Sb (Pm-3m) 0.044, +3547

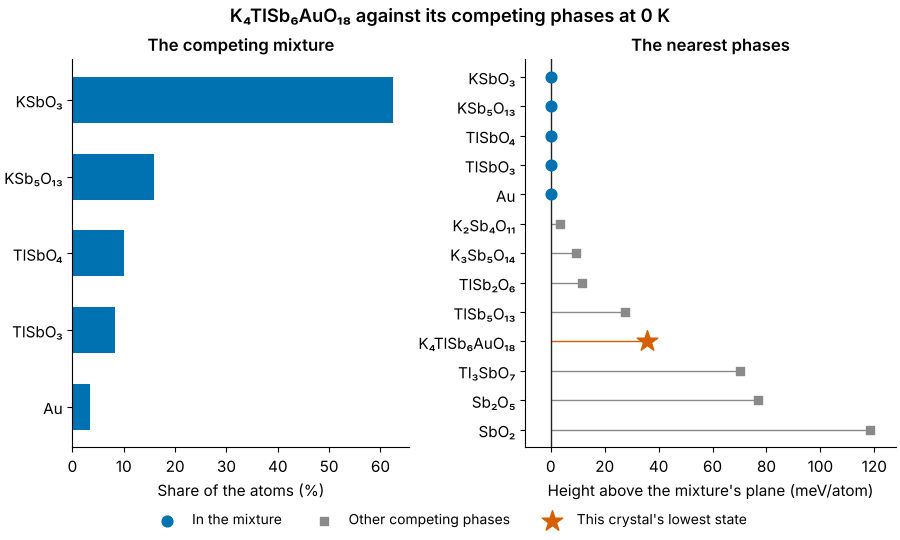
At 0 K the lowest state of K4TlSb6AuO18 lies 35.6 meV/atom above the lowest mixture of the competing phases that were tried, which by shares of the atoms is 62% KSbO3, 16% KSb5O13, 10% TlSbO4, 8.3% TlSbO3 and 3.3% Au. On the right, the lowest form of each nearby phase is set against a plane through the mixture's energies.

## The polymorphs against temperature

A polymorph is one ordered structure, or one framework with all its orderings, and states of nearly the same structure count as one. Its free energy is its static energy, with the free energy of its own orderings if it has any, plus harmonic vibrations, which for a framework are interpolated between those of up to three orderings. The symmetry copies of a framework's lowest ordering don't count as entropy in it, though some may remain where its symmetry wasn't found. Polymorphs don't mix: at each temperature the crystal takes the one of lowest free energy. The harmonic estimate flatters floppy frameworks, above all when hot, and knows nothing of melting. Orderings are worked out for only a few frameworks at most, so any other polymorph has no entropy of mixing, and its free energy is an upper bound.

The polymorphs in order of free energy at 300 K, with the space group (at a tolerance of its own, so it can differ from the other tables') and the volume in Å³/atom of the lowest state, and the energy in meV per atom above the products: static, and then the free energy at 100, 300, 600 and 900 K:
F1, P1, 15.29: +35.6; +35.4, +35.0, +34.7, +36.7 (orderings of one framework)
F1-1, P1, 15.30: +35.5; +35.3, +35.6, +36.5, +40.0 (vibrations borrowed from the most alike state)
F1-2, P1, 15.29: +35.6; +35.5, +35.7, +36.6, +40.1 (vibrations borrowed from the most alike state)
S15, P1, 15.29: +36.7; +36.6, +37.1, +38.5, +42.5
S28, P1, 15.27: +37.0; +36.9, +37.1, +38.1, +41.6 (its lowest state is S24)
S23, P1, 15.46: +37.0; +36.8, +37.2, +38.3, +42.1
S33, P1, 15.46: +37.3; +37.1, +37.4, +38.5, +42.2
S68, P1, 15.47: +38.0; +37.8, +38.1, +39.2, +42.9
S90, P1, 15.46: +38.2; +38.0, +38.3, +39.4, +43.1
S89, P1, 15.28: +38.2; +38.1, +38.4, +39.4, +43.0
S94, P1, 15.46: +38.3; +38.1, +38.5, +39.7, +43.4
S134, P1, 15.31: +38.8; +38.5, +38.6, +39.4, +42.8
S111, P1, 15.28: +38.5; +38.4, +38.8, +40.0, +43.8
S1542, P1, 13.98: +57.0; +55.9, +56.0, +56.3, +59.1 (vibrations borrowed from the most alike state)

Would K4TlSb6AuO18 split into other compounds? At each temperature in K, its lowest polymorph, that polymorph's free energy in meV per atom above the products', so that it splits where this is positive, and the reaction:
0 (static): S1, +35.6; 4 K4TlSb6AuO18 → 15 KSbO3 + 2 TlSbO3 + 4 Au + KSb5O13 + 2 TlSbO4
100: F1-1, +35.3; 4 K4TlSb6AuO18 → 15 KSbO3 + 2 TlSbO3 + 4 Au + KSb5O13 + 2 TlSbO4
200: F1, +35.1; 2 K4TlSb6AuO18 → 6 KSbO3 + TlSbO3 + 2 Au + TlSbO4 + K2Sb4O11
300: F1, +35.0; 2 K4TlSb6AuO18 → 6 KSbO3 + TlSbO3 + 2 Au + TlSbO4 + K2Sb4O11
450: F1, +34.9; 2 K4TlSb6AuO18 → 6 KSbO3 + TlSbO3 + 2 Au + TlSbO4 + K2Sb4O11
600: F1, +34.7; 2 K4TlSb6AuO18 → 6 KSbO3 + TlSbO3 + 2 Au + TlSbO4 + K2Sb4O11
750: F1, +34.4; 2 K4TlSb6AuO18 → 6 KSbO3 + TlSbO3 + 2 Au + TlSbO4 + K2Sb4O11
900: F1, +36.7; 4 K4TlSb6AuO18 → 12 KSbO3 + 4 TlSbO3 + 4 Au + 2 K2Sb4O11 + O2 (gas)

In this potential, at 100 K K4TlSb6AuO18 is unstable, and would split into Au, KSb5O13, KSbO3, TlSbO3 and TlSbO4; at 200, 300, 450, 600 and 750 K it is unstable, and would split into Au, K2Sb4O11, KSbO3, TlSbO3 and TlSbO4; at 900 K it is unstable, and would split into Au, K2Sb4O11, KSbO3, TlSbO3 and O2 gas. The products are the lowest mixture of the competing phases at each temperature, as ordered harmonic solids or ideal gases at 1 bar. There are no liquids, so a temperature at which a gas appears is rough. They form no solid solutions, which flatters a hot crystal. Nothing here says how fast it would split. Among the products at 0 K, TlSbO4 came from a known structure with an element swapped. TlSbO3 had over 1% of imaginary modes in a small supercell, which were counted as real, so the products' free energy is rough.

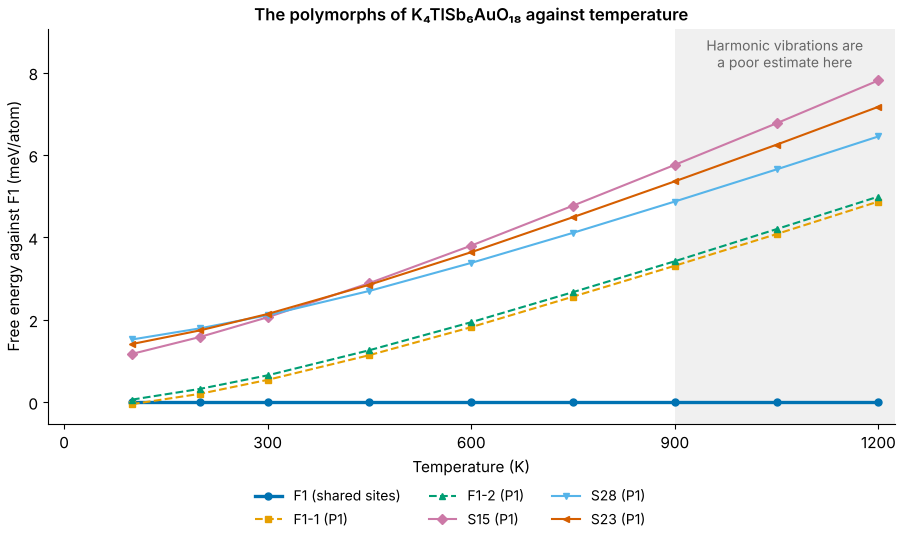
The free energies of the 6 polymorphs that come nearest to the lowest at some temperature up to 900 K, each with harmonic vibrations and any orderings of its own. The lowest is F1-1 at 100 K and F1 from 200 to 900 K. The next is F1-1 at 300 K, 0.5 meV/atom higher, and F1-1 at 900 K, 3.3 meV/atom higher. Dashed lines are rough: F1-1 and F1-2 have a like state's vibrations.

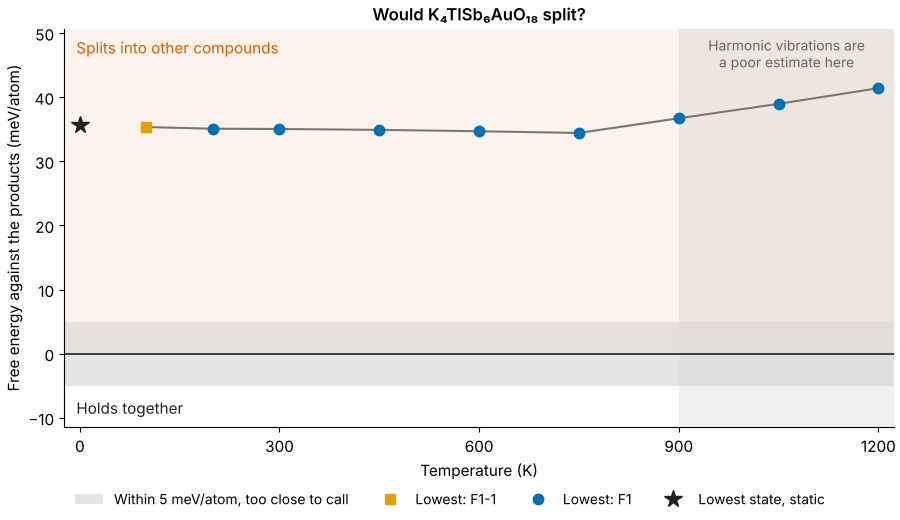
The free energy of the lowest polymorph against the lowest products at each temperature, in the learned potential with harmonic vibrations on both sides. It lies at +35.0 meV/atom at 300 K and +36.7 at 900 K. The products are Au, K2Sb4O11, KSbO3, TlSbO3 and TlSbO4 at 300 K, and Au, K2Sb4O11, KSbO3, TlSbO3 and O2 gas at 900 K. By 1200 K they are Au, K3Sb5O14, KSbO3, TlSbO3 and O2 gas. They form no solid solutions, and nothing is allowed to melt.
